# Infrared spectrum and reflectivity: Be2VBr8, polymorph S69

The nominal charges in Be2VBr8 are Be +2, V +4 and Br -1.

## The lines

A vibration absorbs infrared light if it moves charge. Its dipole p is the sum over the atoms of the Born charge times the mass-weighted eigenvector over the root of the mass. The modes are from r²SCAN+rVV10 with a Hubbard U of 4.66 eV on V and the Born charges from HSE06, both in our DFT code. A line's strength, averaged over directions, is 974.88 |p|² in km/mol of cells, with p in e/√amu. For the strongest, at 427 cm⁻¹ (A), that is 974.88 × 1.22259 = 1191.9 km/mol, and the cell holds one formula unit.

The log of the vibrations tells of the spins and the U.

| cm⁻¹ | µm | Symmetry | Strength (km/mol per formula unit) | Share of all (%) | Share along x, y, z (%) | Kinetic energy and motion |
| --- | --- | --- | --- | --- | --- | --- |
| 28.7 | 348.9 | A (∥ b) | 0.0003 | 0.0 | 0 100 0 | Br 94% |
| 31.9 | 313.5 | B (⊥ b) | 0.0110 | 0.0 | 80 0 20 | Br 90% |
| 35.9 | 278.7 | A (∥ b) | 0 | 0.0 | 0 100 0 | Br 96% |
| 44.8 | 223.1 | B (⊥ b) | 0.0097 | 0.0 | 4 0 96 | Br 99% |
| 50.7 | 197.1 | B (⊥ b) | 0.0885 | 0.0 | 22 0 78 | Br 93% |
| 50.9 | 196.6 | A (∥ b) | 0.0039 | 0.0 | 0 100 0 | Br 100% |
| 54.7 | 182.8 | B (⊥ b) | 0.251 | 0.0 | 100 0 0 | Br 97% |
| 68.2 | 146.7 | A (∥ b) | 0.681 | 0.0 | 0 100 0 | Br 97% |
| 73.4 | 136.2 | A (∥ b) | 2.18 | 0.1 | 0 100 0 | Br 92% |
| 75.7 | 132.1 | B (⊥ b) | 5.03 | 0.2 | 84 0 16 | Br 82%, V 18% |
| 78.2 | 127.9 | A (∥ b) | 2.48 | 0.1 | 0 100 0 | Br 92% |
| 91.8 | 108.9 | B (⊥ b) | 0.475 | 0.0 | 22 0 78 | Br 87% |
| 94.0 | 106.4 | A (∥ b) | 0.0176 | 0.0 | 0 100 0 | Br 100% |
| 105.7 | 94.6 | B (⊥ b) | 0.364 | 0.0 | 0 0 100 | Br 98% |
| 108.2 | 92.4 | B (⊥ b) | 0.0999 | 0.0 | 37 0 63 | Br 98% |
| 109.8 | 91.1 | B (⊥ b) | 0.0092 | 0.0 | 0 0 100 | Br 95% |
| 111.8 | 89.5 | B (⊥ b) | 0.0146 | 0.0 | 46 0 54 | Br 95% |
| 168.0 | 59.5 | A (∥ b) | 0.0032 | 0.0 | 0 100 0 | Br 97% |
| 170.9 | 58.5 | A (∥ b) | 0.0073 | 0.0 | 0 100 0 | Br 100% |
| 202.3 | 49.4 | A (∥ b) | 0.100 | 0.0 | 0 100 0 | Br 100% |
| 203.6 | 49.1 | A (∥ b) | 0.0011 | 0.0 | 0 100 0 | Br 100% |
| 330.3 | 30.3 | A (∥ b) | 219 | 8.1 | 0 100 0 | V 66%, Br 34%; stretches V–Br |
| 334.3 | 29.9 | B (⊥ b) | 268 | 9.9 | 81 0 19 | V 67%, Br 33%; stretches V–Br |
| 373.1 | 26.8 | B (⊥ b) | 191 | 7.1 | 16 0 84 | V 72%, Br 27%; stretches V–Br |
| 380.0 | 26.3 | B (⊥ b) | 0.265 | 0.0 | 1 0 99 | Be 95%; stretches Be–Br |
| 381.8 | 26.2 | B (⊥ b) | 0.0053 | 0.0 | 63 0 37 | Be 95%; stretches Be–Br |
| 427.3 | 23.4 | A (∥ b) | 1192 | 44.1 | 0 100 0 | Be 95%; stretches Be–Br |
| 516.4 | 19.4 | B (⊥ b) | 396 | 14.6 | 97 0 3 | Be 92%; stretches Be–Br |
| 529.5 | 18.9 | B (⊥ b) | 425 | 15.7 | 2 0 98 | Be 92%; stretches Be–Br |
| 598.1 | 16.7 | A (∥ b) | 0.105 | 0.0 | 0 100 0 | Be 97%; stretches Be–Br |

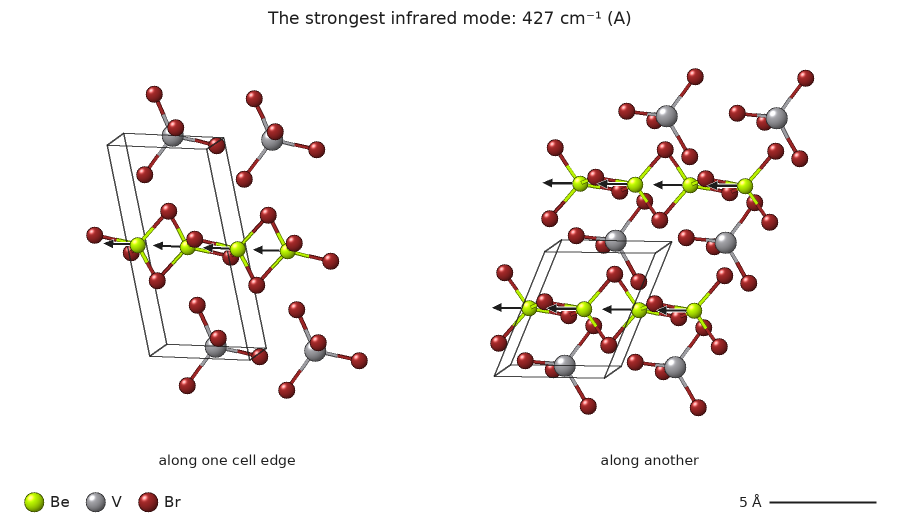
The strongest infrared mode of polymorph S69 of Be2VBr8, at 427 cm⁻¹ (A). Its kinetic energy and motion: Be 95%; stretches Be–Br. The arrows give the atoms' displacements, much enlarged and seen along two edges of the cell. Those under 15% of the largest are left out.

## The spectrum

A line's oscillator tensor is S(αβ) = 4π(e²/4πε₀) p(α) p(β)/V, with e²/4πε₀ = 14.400 eV Å and V = 323.38 Å³, times 521.47² to put it in cm⁻². With ε∞, from the permittivity's run, in the last row:

| cm⁻¹ | S xx | yy | zz | yz | xz | xy |
| --- | --- | --- | --- | --- | --- | --- |
| 28.7 | 0 | 0 | 0 | 0 | 0 | 0 |
| 31.9 | 1 | 0 | 0 | 0 | -1 | 0 |
| 35.9 | 0 | 0 | 0 | 0 | 0 | 0 |
| 44.8 | 0 | 0 | 1 | 0 | 0 | 0 |
| 50.7 | 3 | 0 | 11 | 0 | -6 | 0 |
| 50.9 | 0 | 1 | 0 | 0 | 0 | 0 |
| 54.7 | 39 | 0 | 0 | 0 | -1 | 0 |
| 68.2 | 0 | 106 | 0 | 0 | 0 | 0 |
| 73.4 | 0 | 340 | 0 | 0 | 0 | 0 |
| 75.7 | 658 | 0 | 126 | 0 | 288 | 0 |
| 78.2 | 0 | 386 | 0 | 0 | 0 | 0 |
| 91.8 | 17 | 0 | 57 | 0 | 31 | 0 |
| 94.0 | 0 | 3 | 0 | 0 | 0 | 0 |
| 105.7 | 0 | 0 | 57 | 0 | 3 | 0 |
| 108.2 | 6 | 0 | 10 | 0 | -8 | 0 |
| 109.8 | 0 | 0 | 1 | 0 | 0 | 0 |
| 111.8 | 1 | 0 | 1 | 0 | 1 | 0 |
| 168.0 | 0 | 1 | 0 | 0 | 0 | 0 |
| 170.9 | 0 | 1 | 0 | 0 | 0 | 0 |
| 202.3 | 0 | 16 | 0 | 0 | 0 | 0 |
| 203.6 | 0 | 0 | 0 | 0 | 0 | 0 |
| 330.3 | 0 | 34232 | 0 | 0 | 0 | 0 |
| 334.3 | 33959 | 0 | 7825 | 0 | 16301 | 0 |
| 373.1 | 4799 | 0 | 24980 | 0 | -10949 | 0 |
| 380.0 | 0 | 0 | 41 | 0 | -4 | 0 |
| 381.8 | 1 | 0 | 0 | 0 | 0 | 0 |
| 427.3 | 0 | 186030 | 0 | 0 | 0 | 0 |
| 516.4 | 60170 | 0 | 1618 | 0 | -9866 | 0 |
| 529.5 | 1308 | 0 | 65087 | 0 | 9226 | 0 |
| 598.1 | 0 | 16 | 0 | 0 | 0 | 0 |
| ε∞ | 3.361 | 3.407 | 3.260 | 0.000 | 0.028 | 0.000 |

Each line is a damped oscillator, which adds S/(ω₀² − ω² − iγω) to ε∞. A harmonic calculation gives no γ, so for drawing and tabulating the curves it is set to 3 cm⁻¹ plus 2% of ω₀, which is a setting and not a result. The peaks' heights rest on that, and their areas don't. With the complex index N = √ε, the reflectivity at normal incidence is |(N − 1)/(N + 1)|² and the absorption coefficient is 4πω Im N, with ω in cm⁻¹. Where a line is strong enough for its longitudinal frequency to lie well above it compared with the damping, the real part of the permittivity along its polarisation is negative over much of the range between the two, so light of that polarisation is strongly reflected there (a reststrahlen band), with a peak reflectivity that depends on the assumed damping. The permittivity has off-diagonal entries, which mix the polarisations, so these curves from its diagonal are approximate.

| cm⁻¹ | ε xx (real, imaginary) | ε yy (real, imaginary) | ε zz (real, imaginary) | Reflectivity along x, y, z (%) | Mean absorption (cm⁻¹) |
| --- | --- | --- | --- | --- | --- |
| 8 | 4.06, 0.00 | 4.89, 0.00 | 3.79, 0.00 | 11.3 14.2 10.3 | 0.0283 |
| 16 | 4.07, 0.00 | 4.90, 0.00 | 3.79, 0.00 | 11.4 14.3 10.3 | 0.120 |
| 24 | 4.08, 0.01 | 4.91, 0.01 | 3.80, 0.00 | 11.4 14.3 10.3 | 0.309 |
| 32 | 4.10, 0.02 | 4.93, 0.01 | 3.80, 0.01 | 11.5 14.4 10.4 | 1.10 |
| 40 | 4.13, 0.01 | 4.96, 0.01 | 3.81, 0.01 | 11.6 14.5 10.4 | 1.31 |
| 48 | 4.19, 0.03 | 5.02, 0.02 | 3.83, 0.03 | 11.8 14.6 10.5 | 4.06 |
| 56 | 4.11, 0.15 | 5.11, 0.04 | 3.81, 0.01 | 11.5 15.0 10.4 | 11.9 |
| 64 | 4.30, 0.08 | 5.37, 0.17 | 3.85, 0.02 | 12.2 15.8 10.5 | 16.1 |
| 72 | 4.82, 0.53 | 5.49, 0.98 | 3.96, 0.11 | 14.2 16.6 11.0 | 107 |
| 80 | 3.19, 0.42 | 3.93, 0.77 | 3.66, 0.09 | 8.2 11.3 9.8 | 112 |
| 88 | 3.66, 0.08 | 4.41, 0.09 | 3.79, 0.06 | 9.8 12.6 10.3 | 20.9 |
| 96 | 3.76, 0.04 | 4.59, 0.04 | 3.72, 0.05 | 10.2 13.2 10.0 | 12.9 |
| 104 | 3.84, 0.02 | 4.68, 0.03 | 3.79, 0.09 | 10.5 13.5 10.3 | 15.1 |
| 112 | 3.87, 0.02 | 4.74, 0.02 | 3.71, 0.03 | 10.6 13.7 10.0 | 8.29 |
| 120 | 3.91, 0.01 | 4.78, 0.02 | 3.75, 0.01 | 10.8 13.9 10.2 | 5.15 |
| 128 | 3.93, 0.01 | 4.82, 0.02 | 3.77, 0.01 | 10.9 14.0 10.2 | 4.86 |
| 136 | 3.95, 0.01 | 4.85, 0.02 | 3.78, 0.01 | 10.9 14.1 10.3 | 5.04 |
| 144 | 3.98, 0.01 | 4.89, 0.02 | 3.79, 0.01 | 11.0 14.2 10.3 | 5.44 |
| 152 | 4.00, 0.01 | 4.92, 0.02 | 3.81, 0.01 | 11.1 14.3 10.4 | 6.00 |
| 160 | 4.02, 0.01 | 4.96, 0.02 | 3.82, 0.01 | 11.2 14.5 10.4 | 6.72 |
| 168 | 4.04, 0.01 | 5.00, 0.03 | 3.83, 0.01 | 11.2 14.6 10.5 | 7.71 |
| 176 | 4.06, 0.01 | 5.04, 0.03 | 3.84, 0.01 | 11.3 14.7 10.5 | 8.61 |
| 184 | 4.08, 0.01 | 5.08, 0.03 | 3.86, 0.01 | 11.4 14.9 10.6 | 9.76 |
| 192 | 4.10, 0.02 | 5.13, 0.03 | 3.87, 0.01 | 11.5 15.0 10.6 | 11.2 |
| 200 | 4.13, 0.02 | 5.19, 0.04 | 3.89, 0.01 | 11.6 15.2 10.7 | 14.1 |
| 208 | 4.16, 0.02 | 5.23, 0.04 | 3.91, 0.01 | 11.7 15.3 10.8 | 15.1 |
| 216 | 4.19, 0.02 | 5.30, 0.04 | 3.93, 0.01 | 11.8 15.6 10.8 | 16.9 |
| 224 | 4.23, 0.03 | 5.37, 0.05 | 3.95, 0.02 | 12.0 15.8 10.9 | 19.5 |
| 232 | 4.28, 0.03 | 5.45, 0.06 | 3.98, 0.02 | 12.1 16.0 11.0 | 22.7 |
| 240 | 4.32, 0.03 | 5.54, 0.06 | 4.01, 0.02 | 12.3 16.3 11.1 | 26.6 |
| 248 | 4.38, 0.04 | 5.64, 0.07 | 4.04, 0.02 | 12.5 16.6 11.2 | 31.6 |
| 256 | 4.45, 0.05 | 5.76, 0.08 | 4.07, 0.03 | 12.7 17.0 11.4 | 37.9 |
| 264 | 4.53, 0.06 | 5.91, 0.10 | 4.12, 0.03 | 13.0 17.4 11.5 | 46.2 |
| 272 | 4.64, 0.07 | 6.08, 0.12 | 4.17, 0.04 | 13.4 17.9 11.7 | 57.5 |
| 280 | 4.77, 0.09 | 6.29, 0.15 | 4.23, 0.05 | 13.8 18.5 12.0 | 73.4 |
| 288 | 4.94, 0.12 | 6.56, 0.20 | 4.31, 0.06 | 14.4 19.2 12.2 | 97.3 |
| 296 | 5.17, 0.18 | 6.92, 0.28 | 4.41, 0.07 | 15.2 20.2 12.6 | 136 |
| 304 | 5.52, 0.28 | 7.45, 0.43 | 4.54, 0.10 | 16.3 21.6 13.1 | 206 |
| 312 | 6.09, 0.49 | 8.32, 0.79 | 4.74, 0.16 | 18.0 23.7 13.7 | 359 |
| 320 | 7.13, 1.11 | 9.95, 2.06 | 5.06, 0.32 | 21.1 27.5 14.8 | 807 |
| 328 | 9.04, 3.96 | 10.07, 9.00 | 5.61, 1.00 | 27.7 35.7 17.0 | 2974 |
| 336 | 0.66, 9.32 | 0.83, 4.56 | 3.84, 2.27 | 39.6 26.1 14.5 | 5660 |
| 344 | -0.11, 2.13 | 3.01, 1.35 | 3.89, 0.69 | 21.8 9.5 11.1 | 2326 |
| 352 | 1.49, 0.81 | 4.36, 0.72 | 4.63, 0.55 | 3.3 12.8 13.6 | 916 |
| 360 | 2.40, 0.54 | 5.27, 0.55 | 5.53, 0.98 | 5.2 15.6 16.7 | 754 |
| 368 | 3.04, 0.86 | 6.04, 0.52 | 6.64, 3.35 | 8.3 17.9 22.8 | 1513 |
| 376 | 2.20, 1.10 | 6.82, 0.59 | 0.81, 4.95 | 6.2 20.0 27.6 | 3026 |
| 384 | 2.46, 0.35 | 7.73, 0.74 | 1.09, 1.25 | 5.1 22.3 6.2 | 1250 |
| 392 | 2.79, 0.19 | 8.92, 1.05 | 2.00, 0.50 | 6.3 25.0 3.5 | 665 |
| 400 | 3.01, 0.13 | 10.65, 1.67 | 2.49, 0.27 | 7.2 28.6 5.2 | 634 |
| 408 | 3.18, 0.10 | 13.45, 3.16 | 2.81, 0.18 | 7.9 33.5 6.4 | 872 |
| 416 | 3.32, 0.09 | 18.46, 7.92 | 3.03, 0.13 | 8.5 41.2 7.3 | 1683 |
| 424 | 3.44, 0.09 | 19.24, 28.75 | 3.20, 0.11 | 9.0 54.9 8.0 | 5019 |
| 432 | 3.57, 0.09 | -15.30, 22.43 | 3.34, 0.10 | 9.5 70.5 8.6 | 8430 |
| 440 | 3.69, 0.10 | -10.91, 6.42 | 3.47, 0.10 | 9.9 75.9 9.1 | 6420 |
| 448 | 3.82, 0.11 | -6.45, 2.72 | 3.60, 0.10 | 10.4 76.8 9.6 | 4968 |
| 456 | 3.97, 0.13 | -3.97, 1.47 | 3.73, 0.11 | 11.0 75.6 10.1 | 3984 |
| 464 | 4.14, 0.16 | -2.45, 0.92 | 3.88, 0.12 | 11.7 72.5 10.7 | 3232 |
| 472 | 4.36, 0.21 | -1.44, 0.63 | 4.04, 0.15 | 12.4 66.8 11.3 | 2598 |
| 480 | 4.65, 0.30 | -0.72, 0.46 | 4.24, 0.19 | 13.5 56.4 12.0 | 2012 |
| 488 | 5.08, 0.47 | -0.17, 0.35 | 4.50, 0.26 | 15.0 36.0 13.0 | 1425 |
| 496 | 5.74, 0.86 | 0.25, 0.27 | 4.86, 0.39 | 17.2 10.5 14.2 | 1068 |
| 504 | 6.83, 1.99 | 0.58, 0.22 | 5.40, 0.66 | 21.2 2.2 16.1 | 1395 |
| 512 | 7.22, 6.16 | 0.86, 0.18 | 6.22, 1.36 | 28.9 0.4 19.0 | 3075 |
| 520 | -0.43, 6.80 | 1.08, 0.15 | 7.26, 3.25 | 37.2 0.2 23.8 | 5586 |
| 528 | -0.55, 2.34 | 1.28, 0.13 | 4.89, 8.69 | 27.8 0.5 33.6 | 6339 |
| 536 | 0.44, 1.00 | 1.44, 0.11 | -1.48, 4.75 | 8.9 0.9 38.7 | 5426 |
| 544 | 1.14, 0.52 | 1.59, 0.10 | -0.41, 1.65 | 1.5 1.3 25.4 | 2969 |
| 552 | 1.58, 0.32 | 1.71, 0.08 | 0.58, 0.77 | 1.7 1.8 5.5 | 1376 |
| 560 | 1.87, 0.21 | 1.82, 0.07 | 1.18, 0.44 | 2.6 2.2 1.1 | 712 |
| 568 | 2.09, 0.15 | 1.92, 0.07 | 1.57, 0.28 | 3.4 2.6 1.5 | 450 |
| 576 | 2.24, 0.12 | 2.01, 0.06 | 1.83, 0.20 | 4.0 3.0 2.4 | 319 |
| 584 | 2.37, 0.09 | 2.09, 0.05 | 2.02, 0.14 | 4.5 3.3 3.1 | 242 |
| 592 | 2.46, 0.07 | 2.16, 0.05 | 2.17, 0.11 | 4.9 3.6 3.7 | 193 |
| 600 | 2.54, 0.06 | 2.22, 0.05 | 2.29, 0.09 | 5.3 3.9 4.2 | 159 |
| 608 | 2.61, 0.05 | 2.28, 0.04 | 2.38, 0.07 | 5.5 4.1 4.6 | 134 |
| 616 | 2.67, 0.04 | 2.33, 0.04 | 2.46, 0.06 | 5.8 4.4 4.9 | 114 |
| 624 | 2.72, 0.04 | 2.38, 0.03 | 2.52, 0.05 | 6.0 4.6 5.2 | 99.7 |
| 632 | 2.76, 0.03 | 2.43, 0.03 | 2.58, 0.04 | 6.2 4.8 5.4 | 88.0 |
| 640 | 2.80, 0.03 | 2.47, 0.03 | 2.63, 0.04 | 6.3 5.0 5.6 | 78.5 |
| 648 | 2.83, 0.03 | 2.51, 0.03 | 2.67, 0.03 | 6.5 5.1 5.8 | 70.6 |
| 656 | 2.86, 0.02 | 2.55, 0.03 | 2.71, 0.03 | 6.6 5.3 6.0 | 64.0 |
| 664 | 2.89, 0.02 | 2.58, 0.02 | 2.74, 0.03 | 6.7 5.4 6.1 | 58.4 |
| 672 | 2.91, 0.02 | 2.61, 0.02 | 2.77, 0.02 | 6.8 5.6 6.2 | 53.6 |
| 680 | 2.93, 0.02 | 2.64, 0.02 | 2.80, 0.02 | 6.9 5.7 6.3 | 49.4 |
| 688 | 2.95, 0.02 | 2.67, 0.02 | 2.82, 0.02 | 7.0 5.8 6.4 | 45.7 |

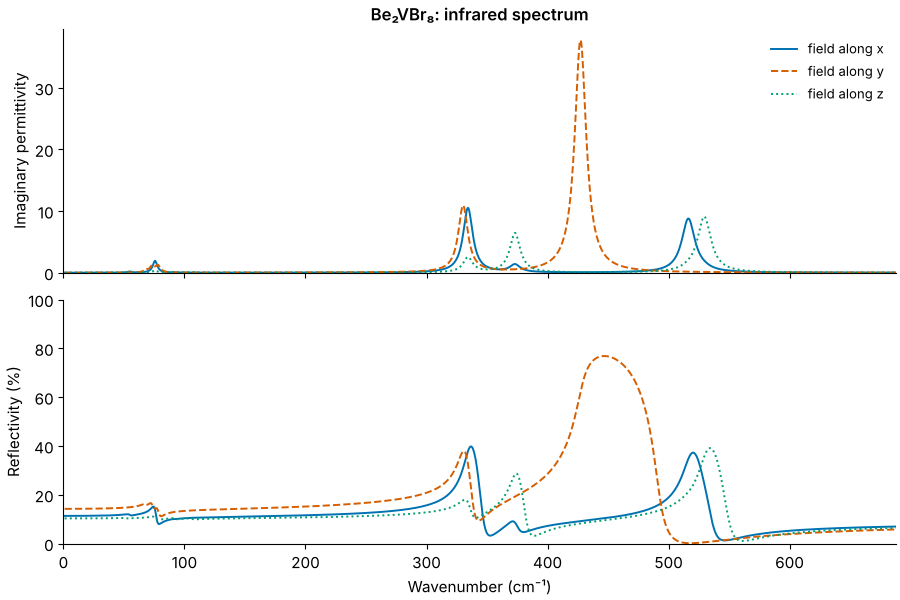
The imaginary permittivity (top) and the reflectivity at normal incidence (bottom) of polymorph S69 of Be2VBr8, for light polarised along each Cartesian axis. Each line has an assumed width of 3 cm⁻¹ plus 2% of its frequency.

Without damping, the widest bands of negative permittivity are 335–346 cm⁻¹ along x; 428–491 cm⁻¹ along y; 530–549 cm⁻¹ along z.

## Error bars

The whole strength is 2703 ± 2 km/mol per formula unit. Worked out again, it changes by 1.7 with the field's response from the other k-mesh.

The error bars are numerical, and rounded up. They leave out the functional's own error, which is usually the larger, and all effects of temperature.

## Limits

Widths are assumed. Overtones, combinations, free carriers and the shifts that a powder's grains cause are left out.
